# Thermoelectric transport: Na3Hg2HN6O19, polymorph F1

The bands are VASP's, in r²SCAN, with a Hubbard U where the polymorph has one.

The nominal charges in Na3Hg2HN6O19 are Na +1, Hg +2, H +1, N +5 and O -2.

## Thermoelectric transport in Na3Hg2HN6O19 (F1)

The values are those of one ordering, F1-1, which stands for 98% of the polymorph at 300 K. The other orderings are left out, and so is the scattering by disorder. The bands, and any rates of scattering, are those of the calculation of the carriers.

### From the bands alone

The Seebeck coefficient S is the mean entropy that a carrier takes with it, over its charge. It depends on how the time between collisions changes with energy, and not on its size, so with few carriers, all of one kind, the bands nearly settle it. Rigid bands are filled to each doping. Two simple models show how much it hangs on the scattering: one time for all carriers, and a rate in proportion to the density of states, as sound waves give. σ/τ is the conductivity for each second of that one time. A mean S is tr(σS)/tr σ, in which each direction counts by its conductivity, so off-diagonal terms can put it outside the three entries shown. The second model's rate can turn the sign of S, which is that model's doing and no prediction. Where heat excites about as many carriers as the doping gives, electrons and holes cancel in S, which then hangs on the gap and on the ratio of their times.

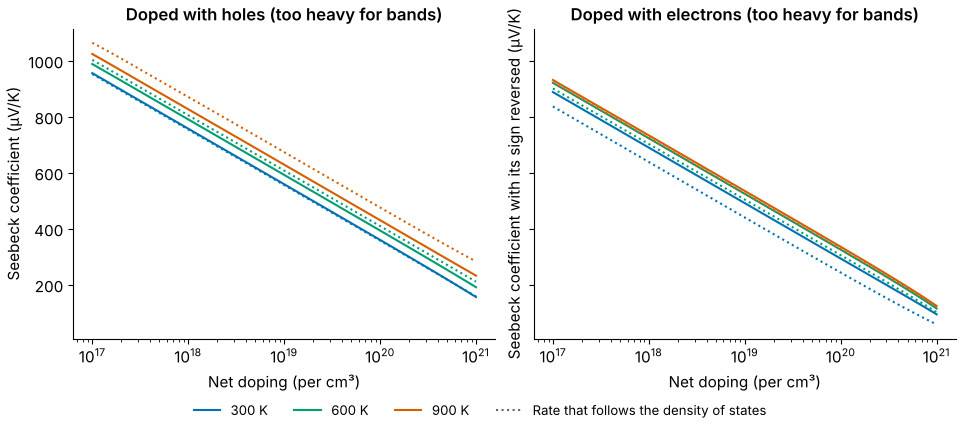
The Seebeck coefficient of Na3Hg2HN6O19 (F1) from its bands alone, for grains side by side. Solid lines give every carrier the same time between collisions, and dotted ones a rate of scattering in proportion to the density of states. Where the carriers are too heavy for bands, the values are only formal.

With holes, which are too heavy for band transport, so that these are formal values, BoltzTraP2's sums give the following, with S in μV/K:

| T (K) | Net doping per cm³ | Fermi level into the band (eV) | S xx | S yy | S zz | Mean S | Mean S in the second model | σ/τ (S/(m s)) |
| --- | --- | --- | --- | --- | --- | --- | --- | --- |
| 300 | 10¹⁷ | −0.261 | +964 | +957 | +950 | +956 | +953 | 2.26×10¹³ |
| 300 | 3×10¹⁷ | −0.233 | +870 | +862 | +856 | +861 | +858 | 6.78×10¹³ |
| 300 | 10¹⁸ | −0.202 | +766 | +759 | +752 | +758 | +754 | 2.26×10¹⁴ |
| 300 | 3×10¹⁸ | −0.173 | +671 | +664 | +657 | +663 | +660 | 6.78×10¹⁴ |
| 300 | 10¹⁹ | −0.142 | +568 | +560 | +553 | +559 | +556 | 2.26×10¹⁵ |
| 300 | 3×10¹⁹ | −0.114 | +473 | +465 | +459 | +464 | +461 | 6.75×10¹⁵ |
| 300 | 10²⁰ | −0.082 | +369 | +361 | +354 | +360 | +358 | 2.22×10¹⁶ |
| 300 | 3×10²⁰ | −0.053 | +274 | +265 | +258 | +264 | +263 | 6.42×10¹⁶ |
| 300 | 10²¹ | −0.018 | +171 | +155 | +147 | +156 | +158 | 1.88×10¹⁷ |
| 600 | 10¹⁷ | −0.553 | +999 | +987 | +984 | +989 | +1003 | 1.14×10¹³ |
| 600 | 3×10¹⁷ | −0.496 | +905 | +893 | +891 | +894 | +909 | 3.42×10¹³ |
| 600 | 10¹⁸ | −0.434 | +801 | +790 | +787 | +791 | +806 | 1.14×10¹⁴ |
| 600 | 3×10¹⁸ | −0.377 | +706 | +695 | +692 | +696 | +712 | 3.42×10¹⁴ |
| 600 | 10¹⁹ | −0.315 | +603 | +592 | +588 | +592 | +608 | 1.14×10¹⁵ |
| 600 | 3×10¹⁹ | −0.258 | +508 | +497 | +494 | +498 | +513 | 3.41×10¹⁵ |
| 600 | 10²⁰ | −0.195 | +404 | +393 | +390 | +394 | +410 | 1.13×10¹⁶ |
| 600 | 3×10²⁰ | −0.137 | +308 | +297 | +294 | +298 | +315 | 3.30×10¹⁶ |
| 600 | 10²¹ | −0.070 | +202 | +190 | +187 | +191 | +211 | 1.01×10¹⁷ |
| 900 | 10¹⁷ | −0.850 | +1015 | +1032 | +1038 | +1024 | +1065 | 8.13×10¹² |
| 900 | 3×10¹⁷ | −0.765 | +920 | +939 | +943 | +930 | +974 | 2.44×10¹³ |
| 900 | 10¹⁸ | −0.672 | +817 | +836 | +840 | +827 | +871 | 8.14×10¹³ |
| 900 | 3×10¹⁸ | −0.587 | +722 | +742 | +746 | +733 | +777 | 2.44×10¹⁴ |
| 900 | 10¹⁹ | −0.493 | +618 | +638 | +642 | +629 | +674 | 8.13×10¹⁴ |
| 900 | 3×10¹⁹ | −0.408 | +523 | +543 | +548 | +534 | +579 | 2.44×10¹⁵ |
| 900 | 10²⁰ | −0.314 | +419 | +440 | +444 | +431 | +476 | 8.07×10¹⁵ |
| 900 | 3×10²⁰ | −0.227 | +324 | +345 | +350 | +336 | +382 | 2.38×10¹⁶ |
| 900 | 10²¹ | −0.128 | +217 | +243 | +249 | +232 | +283 | 7.44×10¹⁶ |

With four different tenths of the k-points left out of the fit, the mean S at 300 K and 10¹⁹ holes per cm³ is +559.0, +558.8, +558.9 and +559.3.

With electrons, which are too heavy for band transport, so that these are formal values, BoltzTraP2's sums give the following, with S in μV/K:

| T (K) | Net doping per cm³ | Fermi level into the band (eV) | S xx | S yy | S zz | Mean S | Mean S in the second model | σ/τ (S/(m s)) |
| --- | --- | --- | --- | --- | --- | --- | --- | --- |
| 300 | 10¹⁷ | −0.223 | −845 | −921 | −887 | −888 | −837 | 2.57×10¹⁴ |
| 300 | 3×10¹⁷ | −0.195 | −751 | −827 | −792 | −794 | −742 | 7.71×10¹⁴ |
| 300 | 10¹⁸ | −0.163 | −647 | −723 | −688 | −690 | −639 | 2.57×10¹⁵ |
| 300 | 3×10¹⁸ | −0.135 | −552 | −628 | −594 | −595 | −544 | 7.70×10¹⁵ |
| 300 | 10¹⁹ | −0.104 | −448 | −525 | −490 | −491 | −440 | 2.56×10¹⁶ |
| 300 | 3×10¹⁹ | −0.075 | −354 | −430 | −395 | −397 | −346 | 7.60×10¹⁶ |
| 300 | 10²⁰ | −0.043 | −249 | −327 | −292 | −293 | −243 | 2.46×10¹⁷ |
| 300 | 3×10²⁰ | −0.013 | −153 | −233 | −197 | −199 | −152 | 6.76×10¹⁷ |
| 300 | 10²¹ | +0.026 | −44 | −128 | −90 | −94 | −58 | 1.70×10¹⁸ |
| 600 | 10¹⁷ | −0.498 | −892 | −941 | −919 | −921 | −901 | 1.21×10¹⁴ |
| 600 | 3×10¹⁷ | −0.441 | −798 | −846 | −825 | −827 | −806 | 3.63×10¹⁴ |
| 600 | 10¹⁸ | −0.379 | −694 | −742 | −721 | −723 | −703 | 1.21×10¹⁵ |
| 600 | 3×10¹⁸ | −0.322 | −599 | −648 | −626 | −628 | −608 | 3.63×10¹⁵ |
| 600 | 10¹⁹ | −0.260 | −496 | −544 | −522 | −525 | −504 | 1.21×10¹⁶ |
| 600 | 3×10¹⁹ | −0.203 | −401 | −449 | −427 | −430 | −410 | 3.61×10¹⁶ |
| 600 | 10²⁰ | −0.140 | −296 | −344 | −323 | −325 | −306 | 1.18×10¹⁷ |
| 600 | 3×10²⁰ | −0.080 | −199 | −247 | −226 | −228 | −210 | 3.35×10¹⁷ |
| 600 | 10²¹ | −0.008 | −85 | −133 | −112 | −115 | −102 | 9.19×10¹⁷ |
| 900 | 10¹⁷ | −0.777 | −913 | −947 | −929 | −931 | −922 | 7.91×10¹³ |
| 900 | 3×10¹⁷ | −0.692 | −819 | −853 | −834 | −837 | −828 | 2.37×10¹⁴ |
| 900 | 10¹⁸ | −0.599 | −715 | −750 | −731 | −734 | −724 | 7.92×10¹⁴ |
| 900 | 3×10¹⁸ | −0.514 | −621 | −656 | −636 | −639 | −630 | 2.37×10¹⁵ |
| 900 | 10¹⁹ | −0.420 | −517 | −552 | −532 | −535 | −526 | 7.90×10¹⁵ |
| 900 | 3×10¹⁹ | −0.334 | −422 | −457 | −437 | −440 | −431 | 2.36×10¹⁶ |
| 900 | 10²⁰ | −0.240 | −317 | −353 | −332 | −336 | −327 | 7.74×10¹⁶ |
| 900 | 3×10²⁰ | −0.151 | −220 | −255 | −235 | −238 | −230 | 2.22×10¹⁷ |
| 900 | 10²¹ | −0.045 | −108 | −142 | −120 | −124 | −119 | 6.23×10¹⁷ |

With four different tenths of the k-points left out of the fit, the mean S at 300 K and 10¹⁹ electrons per cm³ is −491.5, −491.3, −491.6 and −492.3.

### Limits

The error bar on a Seebeck coefficient from the bands alone is its largest change when a tenth of the k-points is left out of the fit. That covers the sampling alone, and not the functional or the model. Two of the electrons' bands meet within 0.1 eV of the edge. The series rounds such a crossing, which can move the mass by more than its error bar. No power factor is given for holes. The holes' conductivity mass is over 3 electron masses, so they would go only about an atomic spacing between collisions, and band transport doesn't describe them. No power factor is given for electrons. The electrons' conductivity mass is over 3 electron masses, so they would go only about an atomic spacing between collisions, and band transport doesn't describe them. The holes are so heavy that they may hop, and the Seebeck coefficient of a band then doesn't apply. The electrons are so heavy that they may hop, and the Seebeck coefficient of a band then doesn't apply. The bands are taken as rigid, and as they are at 0 K. Whether the crystal can be doped so far, or survives these temperatures, isn't decided here.
